# Piezoelectricity, polarisation and second harmonics: Na8Li7Ga7Cu8Br30, polymorph S4

The nominal charges in Na8Li7Ga7Cu8Br30 are Na +1, Li +1, Ga +1, Cu +1 and Br -1.

## Strained cells

The point group 1 has no inversion centre, so a strain can polarise the crystal. The relaxed cell was strained in each of the six ways, in both senses, with the atoms held at their fractional places. Each cell gave its polarisation as a Berry phase, its stress and its forces, in r²SCAN+rVV10 in our DFT code, on a mesh of 4×3×3 k-points. Shears are engineering strains, and a positive stress is a tension. The phases are along the cell's three vectors, in cycles, and only their changes mean anything. For each cell our DFT code printed the axis, the mesh, and the electronic, ionic and total phases, and returned the stress in GPa, as xx, yy, zz, yz, xz and xy, and the forces in eV/Å:

```
strain xx +1%
b1 4×3×3 -0.43458112 274.48624340 274.05166228
b2 4×3×3 -0.75806210 275.59504858 274.83698648
b3 4×3×3 0.12630443 306.66568898 306.79199342
stress 0.5656 0.2290 0.2111 0.0026 -0.0076 0.0423
Li1 -0.00075 -0.00074 -0.00370
Li2 0.01098 -0.00300 0.00223
Li3 -0.00862 -0.00699 -0.00394
Li4 0.00680 0.00502 -0.00241
Li5 0.00805 -0.00047 -0.00313
Li6 -0.00380 -0.00881 -0.00340
Li7 0.00840 0.00008 0.00120
Na1 0.00073 -0.00253 0.00493
Na2 -0.00043 0.00516 -0.00207
Na3 0.00076 -0.00369 0.00178
Na4 0.00045 0.00608 0.00130
Na5 -0.00259 0.00199 -0.00708
Na6 -0.00408 0.00396 -0.00499
Na7 0.00814 0.00165 -0.00059
Na8 0.00100 0.00939 -0.00100
Cu1 0.00614 0.00930 -0.01689
Cu2 0.00332 -0.00843 0.04437
Cu3 -0.00317 -0.00435 0.02212
Cu4 -0.01356 0.01776 0.01971
Cu5 0.02917 -0.01382 0.03683
Cu6 -0.02263 -0.01826 -0.01877
Cu7 -0.01098 0.00829 0.02566
Cu8 -0.01513 0.01380 0.01193
Ga1 0.00807 0.01951 -0.01467
Ga2 0.00607 0.00181 0.00648
Ga3 0.01854 0.01120 -0.00444
Ga4 -0.00694 0.01782 -0.00939
Ga5 0.01233 -0.00312 -0.00365
Ga6 -0.02168 -0.01364 -0.00581
Ga7 -0.01806 -0.00658 0.00072
Br1 -0.01125 0.00298 0.00563
Br2 -0.04184 -0.00868 0.00583
Br3 0.01322 -0.00735 0.01507
Br4 -0.03648 0.01848 0.00734
Br5 0.01998 0.00608 0.01101
Br6 0.05384 0.00020 -0.00554
Br7 0.05351 -0.02143 -0.01226
Br8 -0.02765 0.01382 0.00287
Br9 0.02761 0.03246 -0.02182
Br10 0.00681 -0.00695 0.00661
Br11 0.00090 -0.00727 -0.00605
Br12 0.01162 0.00511 -0.00125
Br13 0.01297 0.01174 0.01603
Br14 0.02391 -0.00159 0.01771
Br15 -0.03761 -0.01100 0.01061
Br16 -0.04786 -0.00909 -0.03791
Br17 0.09860 0.01944 0.00213
Br18 -0.03103 -0.01429 -0.07250
Br19 0.00987 0.00590 0.00051
Br20 0.00360 0.01288 0.02068
Br21 -0.01206 -0.00154 0.00140
Br22 0.01954 0.00514 0.01199
Br23 -0.00870 -0.00653 -0.00465
Br24 -0.01411 -0.00203 0.00833
Br25 0.08473 -0.00997 -0.03234
Br26 -0.05229 -0.01052 -0.00202
Br27 -0.03788 -0.03106 0.00624
Br28 -0.05630 -0.02544 0.00654
Br29 -0.01593 0.00423 -0.02455
Br30 -0.00623 -0.00212 -0.00899

strain xx -1%
b1 4×3×3 -0.42511135 274.48624340 274.06113205
b2 4×3×3 -0.74659058 275.59504858 274.84845800
b3 4×3×3 0.13128052 306.66568898 306.79696950
stress -0.6048 -0.2425 -0.2189 -0.0030 0.0131 -0.0509
Li1 0.00020 -0.00025 0.00271
Li2 -0.01151 0.00316 -0.00242
Li3 0.00862 0.00722 0.00534
Li4 -0.00644 -0.00410 0.00204
Li5 -0.00775 -0.00001 0.00218
Li6 0.00415 0.01060 0.00350
Li7 -0.00896 -0.00164 -0.00047
Na1 -0.00173 0.00199 -0.00506
Na2 0.00100 -0.00547 0.00214
Na3 -0.00131 0.00443 -0.00193
Na4 -0.00201 -0.00840 -0.00096
Na5 0.00174 -0.00210 0.00692
Na6 0.00578 -0.00251 0.00435
Na7 -0.00843 -0.00266 0.00062
Na8 -0.00209 -0.01033 0.00124
Cu1 -0.00834 -0.01212 0.01950
Cu2 -0.00090 0.00942 -0.04953
Cu3 0.00441 0.00238 -0.02346
Cu4 0.01887 -0.02156 -0.02259
Cu5 -0.03773 0.01403 -0.04140
Cu6 0.02287 0.02046 0.01943
Cu7 0.01207 -0.01008 -0.03008
Cu8 0.01993 -0.01555 -0.01360
Ga1 -0.00928 -0.02275 0.01322
Ga2 -0.00856 -0.00460 -0.00739
Ga3 -0.02828 -0.00807 0.00814
Ga4 0.00666 -0.02116 0.01415
Ga5 -0.01233 0.00502 0.00472
Ga6 0.02591 0.01475 0.00687
Ga7 0.02768 0.00975 -0.00254
Br1 0.01274 -0.00304 -0.00586
Br2 0.04342 0.00991 -0.00617
Br3 -0.01341 0.00821 -0.01694
Br4 0.04027 -0.01540 -0.00867
Br5 -0.01892 -0.01367 -0.01116
Br6 -0.05670 0.00123 0.00294
Br7 -0.05961 0.02459 0.01515
Br8 0.02979 -0.01598 -0.00148
Br9 -0.02683 -0.03271 0.02165
Br10 -0.00736 0.00738 -0.00587
Br11 -0.00165 0.00766 0.00552
Br12 -0.01174 -0.00555 0.00196
Br13 -0.01402 -0.01354 -0.01737
Br14 -0.02511 0.00162 -0.01644
Br15 0.04125 0.01548 -0.01202
Br16 0.04857 0.01012 0.04196
Br17 -0.11164 -0.02003 -0.00015
Br18 0.03602 0.01470 0.07777
Br19 -0.01054 -0.00765 -0.00093
Br20 -0.00120 -0.01321 -0.01921
Br21 0.01331 0.00310 -0.00103
Br22 -0.02117 -0.00569 -0.01569
Br23 0.00888 0.00711 0.00416
Br24 0.01526 0.00255 -0.00757
Br25 -0.09348 0.01203 0.03652
Br26 0.05358 0.01017 0.00192
Br27 0.03867 0.03337 -0.00698
Br28 0.06207 0.02818 -0.00702
Br29 0.01745 -0.00430 0.02622
Br30 0.00787 0.00356 0.00913

strain yy +1%
b1 4×3×3 -0.43320413 274.48624340 274.05303928
b2 4×3×3 -0.74813206 275.59504858 274.84691653
b3 4×3×3 0.13022504 306.66568898 306.79591402
stress 0.2295 0.5482 0.2095 0.0106 -0.0112 -0.0081
Li1 -0.00455 0.00718 0.00464
Li2 0.01166 -0.01372 -0.00185
Li3 -0.00441 -0.00080 0.00065
Li4 0.00299 0.00888 0.00556
Li5 0.01036 -0.01085 -0.00533
Li6 -0.00252 -0.00403 0.00583
Li7 0.01094 -0.00852 -0.00016
Na1 -0.00686 -0.00709 0.00006
Na2 -0.00442 -0.00182 0.00302
Na3 0.00491 -0.00817 -0.00466
Na4 -0.00029 0.00656 0.00155
Na5 -0.00106 0.00219 0.00176
Na6 -0.00091 0.00034 -0.00626
Na7 0.00537 -0.00267 0.00160
Na8 0.01055 -0.00415 0.00310
Cu1 -0.00024 0.00284 0.00988
Cu2 -0.01808 -0.00204 -0.00038
Cu3 -0.02492 -0.02677 -0.00565
Cu4 0.00070 -0.03795 -0.02862
Cu5 -0.02096 -0.00212 -0.02282
Cu6 0.00004 0.02834 -0.01673
Cu7 0.02751 -0.00814 0.00058
Cu8 0.04603 -0.01062 -0.02007
Ga1 0.02040 0.02230 0.01575
Ga2 -0.00123 0.03678 0.00254
Ga3 0.01007 0.00051 -0.00246
Ga4 -0.01496 0.02893 0.00686
Ga5 0.03778 -0.05424 0.01661
Ga6 -0.01881 -0.00032 0.00719
Ga7 0.00692 -0.01183 -0.03238
Br1 0.00324 0.00388 -0.00470
Br2 -0.01566 0.01654 -0.01071
Br3 0.00183 -0.01841 0.00958
Br4 -0.01089 0.08848 0.00852
Br5 0.02174 -0.01107 0.02936
Br6 0.02543 -0.01574 -0.01732
Br7 0.00743 -0.01909 0.00171
Br8 -0.04585 0.06523 0.01071
Br9 0.00956 0.03178 -0.01496
Br10 -0.00415 0.00300 0.00134
Br11 -0.01076 0.00741 -0.01255
Br12 0.00235 0.00827 0.00219
Br13 0.02608 0.00528 0.01435
Br14 0.01421 0.00802 0.00748
Br15 -0.01867 -0.00403 0.00366
Br16 0.00187 -0.04032 0.01448
Br17 0.00533 0.06805 0.02474
Br18 0.00482 0.00871 0.00101
Br19 0.00966 -0.01604 -0.01634
Br20 0.00597 -0.00970 0.01183
Br21 0.00163 0.00468 -0.00133
Br22 -0.00083 -0.00423 -0.00277
Br23 0.00512 -0.00617 -0.02149
Br24 -0.00869 -0.00146 0.01431
Br25 -0.00731 -0.08298 0.01082
Br26 -0.03401 0.05143 0.01129
Br27 -0.05068 -0.04416 -0.00715
Br28 -0.02777 -0.00864 0.00669
Br29 0.00454 -0.00816 -0.01728
Br30 0.00243 -0.00957 0.00271

strain yy -1%
b1 4×3×3 -0.42657625 274.48624340 274.05966715
b2 4×3×3 -0.75665455 275.59504858 274.83839403
b3 4×3×3 0.12740177 306.66568898 306.79309075
stress -0.2420 -0.5873 -0.2158 -0.0158 0.0151 0.0125
Li1 0.00454 -0.00865 -0.00590
Li2 -0.01295 0.01483 0.00205
Li3 0.00459 -0.00013 0.00039
Li4 -0.00243 -0.00750 -0.00592
Li5 -0.01120 0.01135 0.00505
Li6 0.00299 0.00447 -0.00627
Li7 -0.01253 0.00823 0.00136
Na1 0.00715 0.00727 0.00025
Na2 0.00526 0.00198 -0.00307
Na3 -0.00573 0.00977 0.00487
Na4 0.00034 -0.00753 -0.00199
Na5 0.00020 -0.00185 -0.00201
Na6 0.00118 0.00093 0.00529
Na7 -0.00588 0.00280 -0.00106
Na8 -0.01291 0.00531 -0.00283
Cu1 0.00157 -0.00388 -0.00983
Cu2 0.02077 0.00203 -0.00100
Cu3 0.02793 0.02732 0.00698
Cu4 -0.00128 0.04443 0.03389
Cu5 0.02218 0.00110 0.02586
Cu6 -0.00446 -0.03566 0.01812
Cu7 -0.03158 0.01243 -0.00124
Cu8 -0.05244 0.01445 0.02321
Ga1 -0.02020 -0.02375 -0.02055
Ga2 0.00045 -0.04156 -0.00253
Ga3 -0.01768 0.00494 0.00604
Ga4 0.01851 -0.03243 -0.00299
Ga5 -0.04074 0.06268 -0.01577
Ga6 0.02148 -0.00017 -0.00862
Ga7 -0.00732 0.01793 0.03610
Br1 -0.00278 -0.00439 0.00502
Br2 0.01469 -0.01814 0.01088
Br3 -0.00238 0.02031 -0.01110
Br4 0.01283 -0.09631 -0.01099
Br5 -0.01938 0.00413 -0.03152
Br6 -0.02692 0.01989 0.01619
Br7 -0.00694 0.01850 -0.00086
Br8 0.05120 -0.07345 -0.00995
Br9 -0.00763 -0.03203 0.01340
Br10 0.00407 -0.00365 -0.00091
Br11 0.01154 -0.00815 0.01124
Br12 -0.00169 -0.00865 -0.00164
Br13 -0.02954 -0.00583 -0.01543
Br14 -0.01452 -0.00848 -0.00689
Br15 0.02108 0.00667 -0.00496
Br16 -0.00314 0.04225 -0.01625
Br17 -0.00513 -0.07301 -0.02715
Br18 -0.00678 -0.01107 -0.00427
Br19 -0.01077 0.01617 0.01733
Br20 -0.00546 0.01032 -0.00950
Br21 -0.00181 -0.00444 0.00216
Br22 0.00067 0.00502 -0.00070
Br23 -0.00552 0.00670 0.02147
Br24 0.00963 0.00057 -0.01335
Br25 0.01212 0.09312 -0.01284
Br26 0.03480 -0.05964 -0.01415
Br27 0.05614 0.04647 0.00794
Br28 0.02923 0.00703 -0.00672
Br29 -0.00465 0.00893 0.01891
Br30 -0.00277 0.01008 -0.00327

strain zz +1%
b1 4×3×3 -0.42778948 274.48624340 274.05845392
b2 4×3×3 -0.75043665 275.59504858 274.84461193
b3 4×3×3 0.12886253 306.66568898 306.79455151
stress 0.2114 0.2081 0.5923 -0.0219 0.0392 0.0044
Li1 -0.00431 0.00623 -0.00918
Li2 -0.00501 -0.00073 0.00700
Li3 -0.00239 0.00892 -0.01017
Li4 -0.00181 -0.00346 0.00279
Li5 -0.00793 0.00650 -0.01428
Li6 -0.00498 0.00829 -0.02030
Li7 -0.00705 0.00100 -0.00971
Na1 0.00138 0.00810 0.00006
Na2 0.00201 0.00019 -0.01049
Na3 -0.00602 0.00428 0.00856
Na4 -0.00405 0.00169 -0.00884
Na5 -0.00459 -0.00468 -0.00472
Na6 0.00814 0.00291 -0.00600
Na7 -0.00454 0.00221 -0.00015
Na8 -0.00847 -0.00193 0.00857
Cu1 -0.00725 -0.02581 0.00280
Cu2 0.00330 0.00073 -0.04449
Cu3 0.00784 -0.01207 -0.00346
Cu4 0.02553 0.00847 0.00744
Cu5 -0.01261 -0.00418 -0.01467
Cu6 -0.00024 -0.00899 -0.00277
Cu7 -0.03687 0.00449 -0.02185
Cu8 0.00075 -0.00188 -0.00718
Ga1 -0.02589 -0.01368 -0.01197
Ga2 -0.00232 0.01429 0.00321
Ga3 -0.01050 0.01092 -0.02853
Ga4 -0.00569 -0.02265 -0.02313
Ga5 -0.02020 -0.00064 -0.01400
Ga6 -0.00334 0.01123 0.01799
Ga7 0.00082 -0.00279 0.00313
Br1 -0.00127 -0.00037 -0.00507
Br2 -0.02850 -0.00418 -0.05152
Br3 0.01029 0.00260 0.05663
Br4 0.00786 0.01879 -0.01158
Br5 0.01400 -0.02429 0.03784
Br6 -0.01023 0.03461 -0.07702
Br7 0.01552 -0.00252 0.01483
Br8 -0.00407 0.00481 0.02383
Br9 0.02482 0.02131 -0.00150
Br10 0.00013 -0.00155 0.01743
Br11 0.00222 -0.00032 -0.03504
Br12 0.00412 0.00240 0.00215
Br13 0.01157 0.02163 0.01031
Br14 0.01720 -0.00461 0.05568
Br15 -0.01042 -0.00076 -0.00147
Br16 -0.02803 -0.02108 -0.01255
Br17 0.02476 0.02574 0.00984
Br18 0.00537 -0.01940 -0.03537
Br19 -0.00292 -0.01119 0.00807
Br20 0.03668 0.02503 0.06870
Br21 0.02092 -0.00943 0.01469
Br22 0.01066 -0.00389 0.03573
Br23 0.01185 -0.01156 -0.03214
Br24 0.00562 -0.00751 0.10609
Br25 0.00285 -0.02473 -0.00878
Br26 -0.01153 0.00468 0.02760
Br27 0.00014 -0.00881 -0.01093
Br28 0.00993 -0.00640 0.02946
Br29 0.00002 0.01756 -0.05044
Br30 -0.00325 -0.01353 0.01890

strain zz -1%
b1 4×3×3 -0.43199498 274.48624340 274.05424842
b2 4×3×3 -0.75420602 275.59504858 274.84084256
b3 4×3×3 0.12884083 306.66568898 306.79452981
stress -0.2187 -0.2174 -0.6481 0.0278 -0.0471 -0.0039
Li1 0.00428 -0.00732 0.00859
Li2 0.00534 0.00094 -0.00925
Li3 0.00213 -0.01004 0.01372
Li4 0.00228 0.00507 -0.00306
Li5 0.00879 -0.00740 0.01627
Li6 0.00573 -0.00852 0.02362
Li7 0.00703 -0.00278 0.01085
Na1 -0.00146 -0.00894 0.00070
Na2 -0.00120 0.00029 0.01185
Na3 0.00586 -0.00354 -0.00995
Na4 0.00398 -0.00283 0.00890
Na5 0.00441 0.00482 0.00500
Na6 -0.00795 -0.00219 0.00495
Na7 0.00462 -0.00283 0.00120
Na8 0.00763 0.00169 -0.01007
Cu1 0.00964 0.03209 -0.00340
Cu2 -0.00390 -0.00022 0.05513
Cu3 -0.00847 0.01204 0.00598
Cu4 -0.02930 -0.01158 -0.00650
Cu5 0.01383 0.00353 0.01712
Cu6 -0.00415 0.01009 0.00136
Cu7 0.04207 -0.00563 0.02743
Cu8 -0.00032 0.00191 0.00789
Ga1 0.02713 0.01508 0.00540
Ga2 0.00118 -0.01715 -0.00396
Ga3 0.00450 -0.00793 0.03720
Ga4 0.00988 0.02409 0.03312
Ga5 0.02264 0.00354 0.01096
Ga6 0.00534 -0.01245 -0.02025
Ga7 0.00079 0.00613 -0.00733
Br1 0.00204 0.00033 0.00570
Br2 0.02924 0.00246 0.05967
Br3 -0.01201 -0.00306 -0.06680
Br4 -0.00691 -0.01735 0.01282
Br5 -0.01183 0.01952 -0.03822
Br6 0.01347 -0.03745 0.08430
Br7 -0.01510 0.00199 -0.01643
Br8 0.00481 -0.00623 -0.02505
Br9 -0.02527 -0.02049 -0.00250
Br10 0.00000 0.00129 -0.01888
Br11 -0.00292 -0.00034 0.04074
Br12 -0.00355 -0.00247 -0.00155
Br13 -0.01341 -0.02508 -0.01006
Br14 -0.01891 0.00559 -0.06033
Br15 0.01255 0.00352 0.00252
Br16 0.03140 0.02212 0.01145
Br17 -0.02614 -0.02409 -0.00829
Br18 -0.00771 0.02015 0.03286
Br19 0.00280 0.01063 -0.00936
Br20 -0.04077 -0.02736 -0.07328
Br21 -0.02350 0.01187 -0.01670
Br22 -0.01175 0.00391 -0.04496
Br23 -0.01105 0.01132 0.03477
Br24 -0.00690 0.00823 -0.11872
Br25 -0.00084 0.02601 0.00944
Br26 0.00897 -0.00726 -0.03069
Br27 -0.00113 0.00948 0.01205
Br28 -0.01165 0.00724 -0.03188
Br29 0.00059 -0.01991 0.05694
Br30 0.00318 0.01549 -0.02306

strain yz +2%
b1 4×3×3 -0.42494780 274.48624340 274.06129560
b2 4×3×3 -0.74546829 275.59504858 274.84958030
b3 4×3×3 0.13243205 306.66568898 306.79812104
stress 0.0009 0.0186 -0.0614 0.3599 0.0063 -0.0211
Li1 -0.00768 0.00619 0.00508
Li2 0.01075 -0.00970 0.00400
Li3 0.00561 -0.00112 0.01139
Li4 0.00572 0.00447 0.00176
Li5 0.00716 -0.00463 0.01092
Li6 0.00274 0.00317 0.01627
Li7 0.00406 -0.00802 -0.00379
Na1 -0.00056 -0.00184 0.01997
Na2 -0.00787 0.00804 -0.00703
Na3 0.00956 -0.00371 -0.00197
Na4 0.00108 0.00420 0.00374
Na5 -0.00205 0.00462 0.00148
Na6 -0.00121 -0.01124 0.00379
Na7 0.00408 0.00002 0.00426
Na8 -0.00334 -0.00371 -0.00208
Cu1 -0.05775 0.02039 -0.10720
Cu2 -0.00636 -0.00371 -0.00234
Cu3 -0.05216 -0.00567 -0.03099
Cu4 0.01499 -0.03607 0.04162
Cu5 0.07269 -0.03800 -0.01789
Cu6 -0.00278 -0.02324 -0.06268
Cu7 0.02520 0.00358 0.01327
Cu8 0.01033 -0.03389 -0.00846
Ga1 -0.03036 0.00540 -0.02388
Ga2 0.00162 -0.00032 0.01518
Ga3 -0.02914 0.00600 0.03905
Ga4 0.03280 0.04850 -0.06733
Ga5 0.02749 -0.01109 0.02177
Ga6 -0.00696 0.02296 0.03038
Ga7 -0.01564 -0.09316 0.02745
Br1 -0.00221 -0.01051 0.00211
Br2 0.01723 -0.02560 0.00698
Br3 0.00928 0.02423 0.01510
Br4 -0.01642 0.02355 0.02439
Br5 -0.02038 0.03823 -0.03400
Br6 0.03936 -0.05461 0.06371
Br7 -0.00625 0.00344 -0.01662
Br8 -0.00348 0.02798 0.00684
Br9 -0.05277 -0.02653 0.04416
Br10 -0.00766 0.01589 0.00225
Br11 -0.00660 -0.01131 -0.00992
Br12 -0.00425 0.00146 0.00786
Br13 0.03694 0.02247 0.03647
Br14 -0.00038 0.00270 -0.00733
Br15 -0.01734 -0.01489 -0.01387
Br16 0.02531 0.01588 -0.03558
Br17 -0.00926 0.04721 0.03572
Br18 -0.02371 0.01157 -0.04400
Br19 0.00136 -0.01321 -0.01457
Br20 0.03038 0.01875 0.05020
Br21 -0.00244 0.00125 -0.01846
Br22 -0.00613 -0.00460 -0.01030
Br23 0.00852 -0.02966 -0.00023
Br24 0.00324 0.01035 -0.01436
Br25 0.01386 0.04246 -0.00854
Br26 -0.02295 0.02451 0.02669
Br27 0.00231 -0.00821 -0.00171
Br28 0.00381 0.02476 -0.01909
Br29 0.00599 -0.01518 0.00622
Br30 -0.00738 0.00924 -0.01582

strain yz -2%
b1 4×3×3 -0.43492432 274.48624340 274.05131908
b2 4×3×3 -0.75942051 275.59504858 274.83562807
b3 4×3×3 0.12516348 306.66568898 306.79085246
stress -0.0104 -0.0339 0.0377 -0.3552 -0.0025 0.0272
Li1 0.00770 -0.00733 -0.00523
Li2 -0.01123 0.01017 -0.00429
Li3 -0.00598 0.00012 -0.00981
Li4 -0.00515 -0.00291 -0.00242
Li5 -0.00688 0.00410 -0.01178
Li6 -0.00169 -0.00378 -0.01603
Li7 -0.00437 0.00654 0.00541
Na1 0.00256 -0.00113 -0.01786
Na2 0.00806 -0.00750 0.00587
Na3 -0.01003 0.00460 0.00173
Na4 -0.00145 -0.00481 -0.00294
Na5 0.00139 -0.00451 -0.00212
Na6 0.00051 0.01326 -0.00453
Na7 -0.00381 -0.00036 -0.00464
Na8 0.00253 0.00325 0.00234
Cu1 0.05795 -0.01996 0.10313
Cu2 0.00688 0.00298 0.00175
Cu3 0.05456 0.00988 0.03368
Cu4 -0.01879 0.03935 -0.03639
Cu5 -0.06856 0.03667 0.02679
Cu6 -0.00402 0.02442 0.06313
Cu7 -0.02522 -0.00348 -0.01291
Cu8 -0.00934 0.03619 0.00866
Ga1 0.03258 -0.00632 0.02008
Ga2 -0.00035 -0.00641 -0.01351
Ga3 0.02456 -0.00503 -0.03859
Ga4 -0.02848 -0.04571 0.06487
Ga5 -0.02491 0.01352 -0.02035
Ga6 0.00935 -0.02405 -0.03668
Ga7 0.01606 0.09285 -0.02022
Br1 0.00236 0.01088 -0.00216
Br2 -0.01757 0.02561 -0.00296
Br3 -0.00966 -0.02352 -0.01771
Br4 0.01759 -0.02391 -0.02241
Br5 0.01964 -0.03610 0.02739
Br6 -0.03866 0.05505 -0.05855
Br7 0.00566 -0.00425 0.01619
Br8 0.00561 -0.03114 -0.00751
Br9 0.05086 0.02454 -0.04290
Br10 0.00751 -0.01664 -0.00164
Br11 0.00669 0.01026 0.01035
Br12 0.00495 -0.00014 -0.00851
Br13 -0.04257 -0.02755 -0.03877
Br14 0.00061 -0.00350 0.00936
Br15 0.01906 0.01759 0.01431
Br16 -0.02528 -0.01419 0.03262
Br17 0.00739 -0.05257 -0.03973
Br18 0.02482 -0.00858 0.04159
Br19 -0.00138 0.01505 0.01395
Br20 -0.03106 -0.01912 -0.05135
Br21 0.00128 0.00135 0.01837
Br22 0.00535 0.00464 0.00763
Br23 -0.00933 0.03129 0.00228
Br24 -0.00349 -0.01032 0.01549
Br25 -0.01361 -0.04084 0.00820
Br26 0.02348 -0.03216 -0.03059
Br27 -0.00337 0.00881 0.00232
Br28 -0.00126 -0.02400 0.01738
Br29 -0.00682 0.01421 -0.00421
Br30 0.00677 -0.00535 0.01441

strain xz +2%
b1 4×3×3 -0.43162926 274.48624340 274.05461414
b2 4×3×3 -0.74912921 275.59504858 274.84591937
b3 4×3×3 0.13102196 306.66568898 306.79671094
stress -0.0311 -0.0309 0.0753 0.0053 0.3702 0.0018
Li1 0.00144 -0.00573 0.00075
Li2 -0.00986 0.00849 -0.00171
Li3 -0.00124 0.00543 -0.00604
Li4 0.00020 0.00020 -0.00543
Li5 -0.00665 0.00955 -0.01329
Li6 -0.00662 0.00484 -0.00870
Li7 -0.00365 0.00120 -0.00367
Na1 0.01991 0.00528 -0.01161
Na2 0.00188 -0.00811 0.00243
Na3 -0.00301 0.01304 -0.00634
Na4 -0.00778 0.00029 -0.00804
Na5 -0.00406 -0.00274 -0.00690
Na6 -0.01215 0.00006 0.01229
Na7 0.00062 0.00252 -0.00510
Na8 0.00034 -0.00640 -0.00381
Cu1 -0.03116 -0.03446 -0.02906
Cu2 0.06840 0.00215 0.04751
Cu3 0.02543 -0.03458 0.04435
Cu4 0.06632 0.00406 0.07496
Cu5 0.07648 0.05779 -0.04262
Cu6 -0.01514 0.00105 0.01416
Cu7 0.06798 0.02205 -0.07216
Cu8 0.02889 0.00886 0.00637
Ga1 -0.05767 -0.03267 -0.06986
Ga2 0.01461 0.00105 -0.01389
Ga3 -0.00083 -0.03008 -0.01895
Ga4 -0.01393 0.02571 -0.04341
Ga5 -0.04679 0.02922 -0.05376
Ga6 -0.02071 -0.01682 -0.00552
Ga7 -0.01245 -0.01240 0.00600
Br1 0.00342 0.00116 -0.01384
Br2 -0.01008 0.00967 -0.01985
Br3 0.02406 0.00495 0.03770
Br4 0.02587 -0.02264 -0.00137
Br5 0.01558 -0.02879 0.01767
Br6 0.00704 0.02893 -0.01247
Br7 -0.01330 0.01542 0.02557
Br8 0.02167 -0.01576 -0.00808
Br9 -0.03259 -0.05473 0.05468
Br10 0.00847 -0.00941 0.00426
Br11 -0.02229 -0.00647 0.00493
Br12 0.00190 -0.00201 0.00535
Br13 0.02844 0.04385 0.01736
Br14 0.00588 -0.01011 0.02845
Br15 0.00224 0.00919 -0.03572
Br16 -0.06542 0.02122 -0.07389
Br17 -0.00325 -0.02028 0.05059
Br18 -0.12403 -0.00867 0.02509
Br19 0.00026 0.00483 -0.00673
Br20 0.02348 0.02195 0.07240
Br21 0.00400 -0.01235 0.03727
Br22 0.00368 -0.00219 0.02043
Br23 -0.00667 0.00429 0.00278
Br24 0.00388 0.00237 -0.00796
Br25 -0.06127 0.00723 0.01212
Br26 -0.00159 -0.02297 -0.02095
Br27 0.02502 -0.00065 -0.00467
Br28 0.03681 0.01425 0.01346
Br29 -0.01123 0.00710 -0.00887
Br30 -0.00874 0.00174 0.00537

strain xz -2%
b1 4×3×3 -0.42827185 274.48624340 274.05797155
b2 4×3×3 -0.75569061 275.59504858 274.83935797
b3 4×3×3 0.12653290 306.66568898 306.79222188
stress 0.0099 0.0216 -0.0969 -0.0034 -0.3803 -0.0030
Li1 -0.00181 0.00479 -0.00138
Li2 0.01015 -0.00833 0.00217
Li3 0.00034 -0.00584 0.00720
Li4 0.00008 0.00127 0.00455
Li5 0.00693 -0.00947 0.01309
Li6 0.00702 -0.00443 0.00889
Li7 0.00358 -0.00256 0.00459
Na1 -0.01898 -0.00597 0.01124
Na2 -0.00102 0.00809 -0.00222
Na3 0.00380 -0.01226 0.00739
Na4 0.00779 -0.00211 0.00988
Na5 0.00396 0.00219 0.00760
Na6 0.01116 0.00099 -0.01346
Na7 -0.00036 -0.00267 0.00524
Na8 -0.00087 0.00551 0.00428
Cu1 0.03347 0.03609 0.03617
Cu2 -0.07492 -0.00050 -0.05827
Cu3 -0.02928 0.03377 -0.04413
Cu4 -0.07401 -0.00891 -0.08214
Cu5 -0.07582 -0.05552 0.04242
Cu6 0.01171 0.00309 -0.01448
Cu7 -0.05806 -0.02332 0.06882
Cu8 -0.02610 -0.00842 -0.00714
Ga1 0.06543 0.03497 0.07345
Ga2 -0.01543 -0.00390 0.01312
Ga3 -0.00400 0.03210 0.02133
Ga4 0.01564 -0.02577 0.04564
Ga5 0.05430 -0.02878 0.06079
Ga6 0.02597 0.01807 0.00302
Ga7 0.01522 0.01646 -0.00648
Br1 -0.00289 -0.00044 0.01413
Br2 0.01245 -0.00960 0.02181
Br3 -0.02503 -0.00505 -0.04188
Br4 -0.02311 0.02377 0.00311
Br5 -0.01269 0.02515 -0.01740
Br6 -0.00863 -0.02967 0.01308
Br7 0.01113 -0.01594 -0.02541
Br8 -0.02123 0.01247 0.00741
Br9 0.02846 0.05121 -0.05231
Br10 -0.00921 0.00897 -0.00372
Br11 0.02299 0.00555 -0.00509
Br12 -0.00156 0.00184 -0.00581
Br13 -0.03283 -0.04847 -0.02149
Br14 -0.00665 0.01033 -0.03242
Br15 0.00217 -0.00569 0.03492
Br16 0.07516 -0.02111 0.08369
Br17 -0.00070 0.02159 -0.05007
Br18 0.11498 0.00853 -0.02032
Br19 -0.00181 -0.00468 0.00621
Br20 -0.02745 -0.02324 -0.07671
Br21 -0.00572 0.01433 -0.03655
Br22 -0.00371 0.00120 -0.02405
Br23 0.00647 -0.00503 -0.00238
Br24 -0.00357 -0.00126 0.00906
Br25 0.05753 -0.00503 -0.01253
Br26 0.00071 0.02174 0.01997
Br27 -0.02508 0.00103 0.00423
Br28 -0.03681 -0.01337 -0.01360
Br29 0.01185 -0.00745 0.00913
Br30 0.00887 -0.00030 -0.00619

strain xy +2%
b1 4×3×3 -0.44240793 274.48624340 274.04383547
b2 4×3×3 -0.76008643 275.59504858 274.83496215
b3 4×3×3 0.12943183 306.66568898 306.79512082
stress 0.0752 -0.0410 0.0027 -0.0239 0.0054 0.4144
Li1 0.00541 -0.00533 -0.00864
Li2 -0.01007 0.02486 0.00472
Li3 -0.01521 -0.00923 0.00015
Li4 0.00421 0.00182 -0.00796
Li5 -0.00510 0.02283 0.01241
Li6 -0.01779 -0.00550 -0.00034
Li7 -0.00449 0.01782 0.01195
Na1 -0.00014 -0.00725 -0.00079
Na2 0.01510 -0.00818 -0.00269
Na3 -0.01035 0.00318 0.00954
Na4 0.01418 0.00058 0.00491
Na5 0.00572 0.00420 -0.00849
Na6 0.00823 0.01301 0.00166
Na7 0.00904 0.00472 0.00263
Na8 0.01875 0.01609 -0.00852
Cu1 0.02295 0.00335 -0.05461
Cu2 -0.02050 -0.02076 -0.01462
Cu3 0.01733 -0.03919 -0.05461
Cu4 0.03369 0.00252 0.00863
Cu5 -0.02167 -0.05301 0.07615
Cu6 -0.05454 -0.00029 -0.00257
Cu7 0.02648 0.05294 0.01484
Cu8 0.03569 0.09002 0.00899
Ga1 0.03977 0.02461 -0.02761
Ga2 0.01481 -0.00828 0.00026
Ga3 0.01609 0.01758 -0.02784
Ga4 -0.01015 -0.03621 0.02806
Ga5 -0.02109 0.05908 0.02347
Ga6 0.00049 -0.04659 -0.01309
Ga7 0.01156 0.04995 -0.00205
Br1 0.00426 0.00331 0.00063
Br2 -0.01244 -0.02879 0.02051
Br3 -0.01534 0.00499 0.01095
Br4 0.01344 -0.02678 -0.02970
Br5 0.00488 0.03324 -0.03499
Br6 0.01383 0.02500 0.03516
Br7 -0.04332 0.02131 0.00734
Br8 0.04436 -0.09221 -0.00329
Br9 0.06213 0.01455 -0.05544
Br10 -0.01580 -0.00411 -0.01046
Br11 -0.00428 -0.02957 -0.00415
Br12 0.01521 0.00898 -0.00110
Br13 0.00763 0.05009 0.04496
Br14 -0.00297 0.02720 0.00064
Br15 -0.02880 -0.02415 0.00443
Br16 -0.02260 0.00723 0.01157
Br17 0.02568 0.01515 -0.01083
Br18 -0.02638 0.02225 -0.00909
Br19 0.01090 0.01066 0.00643
Br20 0.01587 0.00664 0.02647
Br21 -0.00517 -0.00393 -0.00694
Br22 0.01447 -0.00350 0.00022
Br23 0.00274 0.00482 0.01316
Br24 -0.01003 -0.01738 0.00711
Br25 -0.04091 0.01183 0.00193
Br26 -0.01192 -0.07318 -0.01969
Br27 -0.04432 -0.09785 0.00422
Br28 -0.05170 -0.05259 0.00171
Br29 0.00210 -0.00122 0.01247
Br30 -0.00992 0.01875 0.00181

strain xy -2%
b1 4×3×3 -0.41701740 274.48624340 274.06922601
b2 4×3×3 -0.74452288 275.59504858 274.85052570
b3 4×3×3 0.12814396 306.66568898 306.79383294
stress -0.1115 0.0004 -0.0139 0.0245 0.0008 -0.4189
Li1 -0.00566 0.00331 0.00737
Li2 0.00780 -0.02308 -0.00423
Li3 0.01650 0.01071 0.00094
Li4 -0.00402 -0.00234 0.00749
Li5 0.00311 -0.02241 -0.01331
Li6 0.01875 0.00825 -0.00018
Li7 0.00222 -0.01833 -0.01102
Na1 -0.00041 0.00892 -0.00057
Na2 -0.01411 0.00748 0.00229
Na3 0.00943 -0.00169 -0.01001
Na4 -0.01522 -0.00280 -0.00513
Na5 -0.00640 -0.00464 0.00814
Na6 -0.00846 -0.01175 -0.00142
Na7 -0.01040 -0.00597 -0.00303
Na8 -0.02016 -0.01946 0.00832
Cu1 -0.02457 -0.00788 0.05565
Cu2 0.02355 0.02382 0.01311
Cu3 -0.00943 0.03772 0.05846
Cu4 -0.02966 -0.00272 -0.00826
Cu5 0.02604 0.05365 -0.07629
Cu6 0.05856 0.00422 0.00080
Cu7 -0.03418 -0.05340 -0.01651
Cu8 -0.04051 -0.09794 -0.00769
Ga1 -0.04718 -0.02933 0.02342
Ga2 -0.01689 0.00387 -0.00209
Ga3 -0.02753 -0.01149 0.03169
Ga4 0.01112 0.03139 -0.02228
Ga5 0.01587 -0.05077 -0.02391
Ga6 0.00305 0.04461 0.01404
Ga7 -0.01527 -0.05220 0.00254
Br1 -0.00405 -0.00332 -0.00021
Br2 0.01511 0.02750 -0.02097
Br3 0.01558 -0.00267 -0.01386
Br4 -0.01169 0.02455 0.02907
Br5 -0.00349 -0.04060 0.03429
Br6 -0.01765 -0.01980 -0.03626
Br7 0.04289 -0.01972 -0.00578
Br8 -0.03826 0.08426 0.00326
Br9 -0.06087 -0.01663 0.05623
Br10 0.01618 0.00384 0.00999
Br11 0.00598 0.02791 0.00355
Br12 -0.01583 -0.01035 0.00265
Br13 -0.01173 -0.05359 -0.04889
Br14 0.00094 -0.02732 0.00003
Br15 0.03611 0.02886 -0.00676
Br16 0.02062 -0.00556 -0.01035
Br17 -0.02972 -0.01526 0.01232
Br18 0.02460 -0.02243 0.00676
Br19 -0.01308 -0.01075 -0.00509
Br20 -0.01571 -0.00429 -0.02374
Br21 0.00606 0.00564 0.00898
Br22 -0.01628 0.00204 -0.00378
Br23 -0.00140 -0.00246 -0.01271
Br24 0.01041 0.02003 -0.00683
Br25 0.04236 -0.00644 -0.00198
Br26 0.01758 0.07085 0.02024
Br27 0.05119 0.10520 -0.00436
Br28 0.05910 0.05534 -0.00250
Br29 -0.00191 0.00170 -0.00981
Br30 0.01104 -0.01626 -0.00181
```

A change of one cycle is a polarisation of one electron's charge times that vector over the volume. For the strain yy the phases change by -0.00663, 0.00852, 0.00282 over 2%. Multiplying by the unstrained vectors, dividing by 1455.03 Å³ and by the strain, and taking 1 e/Å² as 16.022 C/m² gives -0.061, 0.046, 0.018 C/m² along x, y and z. Here and below a 3×6 matrix has the polarisation along x, y and z as rows and the strains xx, yy, zz, yz, xz and xy as columns. With the atoms held, and averaged over the symmetry, the piezoelectric tensor e in C/m² is:

```
-0.024  -0.061   0.016   0.010  -0.019  -0.056
-0.058   0.046   0.024   0.034   0.014  -0.052
-0.032   0.018   0.000   0.024   0.015   0.004
```

Real atoms don't stay put. The strain's forces on them, Λ, shift them by Φ⁻¹Λ, where Φ is the force constants, and the Born charges turn those shifts into a polarisation. The shifts, in Å for a strain of 1, are the following for one atom of each site, along x, y and z:

| Site | xx | yy | zz | yz | xz | xy |
| --- | --- | --- | --- | --- | --- | --- |
| Li1 | 0.53 0.90 0.12 | 0.39 1.25 0.80 | -1.05 0.27 -1.53 | -0.60 0.24 1.17 | -0.07 -0.29 -0.31 | 1.15 0.56 0.24 |
| Li2 | 7.89 3.65 -2.44 | 5.37 0.60 -2.00 | -2.64 0.46 0.77 | 1.58 1.65 -0.64 | 1.10 1.58 -0.89 | 2.47 4.54 -0.23 |
| Li3 | -3.17 -2.40 -0.40 | -1.94 -1.37 0.17 | -0.84 -1.01 -0.02 | 0.43 0.74 0.07 | 0.22 0.48 -0.37 | -1.57 -0.44 0.12 |
| Li4 | 2.09 2.81 -0.06 | 0.66 5.20 -0.25 | -1.15 -3.26 -0.94 | 0.36 1.42 -0.20 | 0.68 1.86 0.17 | 3.34 1.93 -0.18 |
| Li5 | 0.67 -0.07 -1.06 | 1.64 -1.31 -0.10 | -0.50 1.52 -1.53 | 0.00 0.49 0.33 | -0.51 0.26 -1.36 | -0.81 1.69 0.99 |
| Li6 | -3.24 -2.77 0.41 | -1.39 -1.84 -0.10 | -0.30 0.03 -2.36 | 0.32 0.37 0.67 | -1.29 -0.11 -0.33 | -2.17 -1.73 -0.37 |
| Li7 | 0.40 -0.58 -0.29 | 1.26 -2.47 -0.06 | -0.03 0.65 -0.46 | 0.33 -1.34 0.23 | -0.16 -0.31 -0.10 | -0.67 1.26 -0.30 |
| Na1 | 0.90 0.94 2.71 | 0.11 0.62 0.53 | 0.19 1.07 -1.00 | 0.71 0.83 2.10 | 0.67 0.34 1.27 | -0.46 0.42 0.33 |
| Na2 | -0.84 0.72 0.75 | -0.71 -0.28 0.76 | -0.03 -0.10 0.53 | -0.44 0.01 -0.21 | -0.16 -0.67 0.66 | -0.17 -0.64 -0.24 |
| Na3 | -0.68 0.70 0.42 | -0.09 0.49 0.19 | -0.47 0.22 1.70 | 0.72 0.38 0.19 | 0.52 0.13 -0.61 | 0.51 -0.33 0.60 |
| Na4 | 0.67 0.97 -0.40 | 0.13 0.29 -0.69 | -0.34 0.45 -0.87 | -0.07 0.38 -0.05 | -0.03 0.54 -0.47 | 0.46 0.27 -0.25 |
| Na5 | -0.94 -0.16 -0.57 | -0.09 0.22 0.22 | -0.53 -1.07 0.94 | 0.17 0.36 -0.11 | -0.12 -0.39 0.31 | 0.44 -0.51 0.00 |
| Na6 | 1.19 -0.39 0.73 | 1.45 -1.37 1.14 | 0.27 1.04 -0.44 | 0.30 -2.97 2.62 | -0.32 -0.42 1.87 | 0.31 -0.06 0.76 |
| Na7 | 0.65 1.05 -0.48 | 0.54 0.77 -0.61 | 0.07 0.60 1.37 | 0.04 0.41 0.74 | 0.70 0.27 0.24 | 0.71 0.44 0.10 |
| Na8 | 0.87 0.72 0.08 | 2.26 0.06 -0.38 | -1.24 -0.33 1.02 | -0.21 -0.37 -0.18 | -0.38 -0.31 -0.66 | 3.15 1.05 -0.01 |
| Cu1 | -0.18 1.48 -0.45 | 0.58 0.97 -0.55 | 0.35 -0.83 -0.36 | -0.51 1.18 -0.90 | -1.15 -0.67 -0.14 | 2.08 -0.33 -0.17 |
| Cu2 | -1.25 -1.02 1.54 | 0.37 -1.07 0.67 | 0.70 0.10 -0.33 | 0.29 -2.06 -0.36 | 1.29 -0.87 -0.33 | -2.07 -0.85 0.46 |
| Cu3 | -1.33 0.97 0.54 | -0.60 -0.82 0.06 | 0.75 -0.41 -0.48 | -1.36 -0.17 -0.95 | 0.15 -0.18 0.39 | -0.15 -1.25 -0.93 |
| Cu4 | -0.48 0.15 1.18 | -0.22 -0.01 1.71 | 1.43 1.59 -1.26 | 0.18 0.62 1.15 | 0.60 0.14 1.38 | 0.02 0.58 0.48 |
| Cu5 | 1.08 -2.73 -1.35 | 0.43 -3.36 -4.17 | -0.79 -0.07 0.80 | 0.49 -3.16 -1.81 | 0.48 -0.45 -0.88 | -0.29 -0.88 -0.24 |
| Cu6 | 0.45 -1.77 -2.53 | -0.03 -1.47 0.03 | 0.64 -1.41 -1.30 | -0.53 -0.14 -1.86 | -0.11 -0.52 -0.60 | -0.69 -0.73 -0.52 |
| Cu7 | -0.82 -0.27 0.98 | 1.53 -0.79 0.44 | -2.08 -0.08 -0.11 | 0.82 -1.34 -0.14 | 0.76 -0.06 -0.82 | 0.78 1.96 0.61 |
| Cu8 | 1.35 -1.93 3.38 | 0.66 -1.75 0.51 | 0.34 -0.19 -0.94 | 1.22 -1.72 1.36 | 1.67 -0.81 2.24 | -2.41 0.47 -0.14 |
| Ga1 | -0.79 1.39 0.04 | -0.04 2.19 0.76 | 0.28 1.19 -1.51 | 0.47 1.20 0.13 | 0.71 0.79 -0.47 | 0.91 -0.19 -0.40 |
| Ga2 | 0.15 1.29 -0.86 | -0.56 4.71 -2.93 | -0.73 1.00 0.90 | 0.03 1.53 -0.22 | 0.43 0.93 -1.14 | 0.42 1.41 -0.96 |
| Ga3 | 2.84 -1.54 0.05 | 1.13 -0.27 0.36 | 0.42 -0.41 -1.21 | -0.29 -1.25 0.72 | 0.14 -1.21 -0.27 | 0.13 0.34 -1.33 |
| Ga4 | -0.13 -2.07 -1.01 | -1.30 -1.56 -0.82 | -0.11 -0.08 -0.14 | 0.19 -0.45 -0.94 | -0.90 0.44 -0.24 | -0.80 -1.29 -0.49 |
| Ga5 | -0.02 0.47 -1.01 | -0.69 -0.55 1.12 | -0.17 -0.02 -0.85 | -0.64 0.83 -0.49 | -0.28 0.22 -0.89 | 0.22 -0.39 -0.58 |
| Ga6 | -2.95 -3.10 -1.20 | -2.73 -5.01 0.15 | 0.04 -1.47 3.49 | 0.12 -1.80 -0.55 | -0.25 -1.28 -0.07 | -0.72 -2.19 0.62 |
| Ga7 | 1.06 -0.56 -0.91 | 0.17 -0.23 0.07 | 0.26 -0.47 -0.94 | -0.50 -0.28 -0.11 | -0.33 -0.35 0.02 | 0.01 -0.16 0.15 |
| Br1 | 0.46 0.28 -0.02 | 0.90 0.21 -0.15 | -0.28 -0.32 0.20 | -0.20 -0.67 0.57 | 0.04 -0.24 0.07 | 0.48 0.10 -0.17 |
| Br2 | -2.38 2.53 0.45 | -1.63 3.68 0.76 | -0.48 -1.41 -3.87 | 0.89 -0.87 -0.49 | -1.28 0.69 -0.69 | 1.09 -1.14 0.06 |
| Br3 | -0.38 -3.15 0.08 | -0.74 -2.98 -0.02 | 0.83 -0.36 1.39 | -0.25 0.15 -0.49 | -0.25 -0.29 0.47 | -1.70 -0.65 0.35 |
| Br4 | 0.43 -1.33 1.37 | 0.36 0.29 0.23 | 0.03 0.00 -0.84 | 0.02 -1.15 0.50 | 0.52 -0.82 0.70 | -0.57 0.09 -0.06 |
| Br5 | 1.53 0.47 0.33 | 1.00 1.12 0.52 | 0.45 -0.63 1.00 | -1.15 -0.39 0.18 | -0.33 -1.03 -0.33 | 0.74 0.69 -0.48 |
| Br6 | -0.20 -1.39 -1.76 | -1.13 -1.96 -1.79 | 0.91 0.98 -1.51 | 0.57 -0.79 -0.92 | -0.73 0.67 -0.11 | -0.58 0.00 0.82 |
| Br7 | 1.20 -0.09 -0.25 | -0.22 -0.44 0.72 | 0.89 -0.16 -0.05 | -0.04 1.30 -0.67 | -0.02 0.51 0.53 | -0.71 0.25 0.64 |
| Br8 | -0.70 0.53 -0.07 | -1.10 1.52 1.45 | 0.10 -0.15 0.82 | -0.15 1.27 0.22 | 0.52 0.19 -0.80 | 0.80 -0.98 -0.07 |
| Br9 | -0.52 1.56 -0.54 | -0.36 1.86 -0.80 | 0.63 0.56 2.41 | -0.63 0.07 0.67 | 0.73 -0.72 0.92 | 0.69 -0.81 -0.66 |
| Br10 | -0.51 -1.11 0.20 | -0.60 0.02 -0.32 | -0.67 -0.17 0.51 | 0.01 0.85 0.14 | 0.06 -0.05 0.01 | -0.27 -0.68 -0.65 |
| Br11 | -0.56 0.11 0.82 | -1.48 0.71 0.62 | 0.73 0.69 -1.64 | -0.15 0.23 -0.03 | -1.20 -0.65 -0.23 | -0.41 -2.09 0.60 |
| Br12 | 1.67 1.22 -0.46 | 1.32 0.49 0.49 | 0.52 1.36 0.96 | -0.23 -0.07 0.55 | -0.10 0.07 -0.15 | -0.02 0.86 -0.14 |
| Br13 | 0.52 -0.51 0.17 | 0.80 -1.25 0.18 | 0.97 -0.11 -0.25 | -1.12 -0.41 0.48 | -0.20 0.12 0.79 | -0.42 -0.55 0.14 |
| Br14 | 0.32 -0.88 0.10 | 1.18 -0.78 0.10 | -0.10 0.25 1.16 | 0.57 -0.37 -0.37 | -0.73 -0.27 0.31 | 0.41 -0.42 -0.08 |
| Br15 | -3.53 0.95 -0.92 | -3.37 2.47 -0.40 | -0.28 0.97 0.16 | -0.70 0.27 -0.63 | -1.00 1.04 -1.13 | -1.30 -1.76 0.39 |
| Br16 | -1.00 -0.49 -0.29 | 0.15 -0.96 0.60 | 0.30 0.31 -1.24 | 0.34 0.42 -0.33 | -0.48 -0.19 -0.17 | -0.99 -0.49 -0.25 |
| Br17 | 2.99 0.16 1.04 | 0.03 1.95 1.24 | 0.27 1.14 -0.42 | -0.37 0.99 1.84 | -0.02 -0.23 1.80 | 0.31 0.54 0.24 |
| Br18 | -1.03 0.22 -1.11 | -0.21 3.27 -1.08 | -0.42 -0.01 0.79 | -0.31 1.71 -1.32 | -0.49 0.30 -0.34 | -0.31 1.51 -0.63 |
| Br19 | -0.07 2.62 0.14 | 0.15 1.90 -0.94 | -0.15 -0.24 0.52 | 0.07 0.03 0.33 | 0.15 0.96 -0.34 | 0.82 0.73 0.00 |
| Br20 | -1.22 0.48 0.83 | -0.37 -1.11 0.85 | 0.78 -0.10 0.59 | -0.32 0.74 -0.11 | -0.82 0.49 0.47 | 0.05 0.69 0.92 |
| Br21 | 0.44 0.30 -0.09 | 0.58 0.31 -0.07 | 1.11 0.48 1.40 | -0.16 0.68 -0.65 | 0.69 0.11 0.85 | 0.01 0.30 -0.28 |
| Br22 | 2.70 1.85 1.02 | 1.10 0.44 0.09 | 0.47 -0.70 0.93 | -0.74 -0.41 0.18 | 0.31 0.16 0.53 | 0.89 0.98 -0.64 |
| Br23 | 0.22 1.09 0.46 | 0.86 0.97 -1.27 | -0.24 -0.56 -1.80 | -0.02 -0.44 0.11 | -0.64 0.50 0.15 | 1.56 1.30 0.28 |
| Br24 | -1.88 -0.06 1.53 | -1.18 -0.60 0.91 | 0.57 0.05 1.94 | -0.33 -0.25 -0.26 | -0.41 -0.38 0.12 | -0.36 -0.31 0.17 |
| Br25 | 1.82 -1.89 -0.80 | -0.23 -3.48 -0.49 | 0.60 -1.37 0.09 | 0.46 0.25 -0.77 | 0.00 -0.55 -0.55 | -2.45 -0.26 0.34 |
| Br26 | -1.48 -1.01 0.16 | -0.85 0.89 0.71 | -1.07 -1.05 2.02 | -0.71 0.05 0.59 | 0.06 -0.28 -0.33 | 0.86 -0.85 0.17 |
| Br27 | -1.79 -0.85 0.76 | -2.37 -1.27 0.22 | -0.51 0.18 -0.04 | 0.04 -0.81 -0.22 | 0.36 -0.10 -0.28 | -2.17 -0.96 0.53 |
| Br28 | -2.07 0.09 -0.65 | -0.67 1.24 0.22 | 1.02 0.71 1.60 | 0.27 1.39 -0.26 | 1.14 0.16 0.47 | 0.01 -1.07 0.28 |
| Br29 | 0.02 1.16 0.20 | -0.28 -0.45 0.61 | 0.48 0.99 -1.52 | 0.89 -0.01 -0.21 | 0.19 0.13 -0.18 | -0.27 -0.36 0.06 |
| Br30 | -0.99 0.27 -0.61 | 0.08 0.10 -0.21 | -0.20 -0.32 1.73 | -0.13 0.61 -0.42 | -0.16 0.64 -0.19 | -0.29 0.36 0.02 |

They add this to e, in C/m²:

```
 0.212   0.227  -0.172   0.081   0.099   0.155
-0.125  -0.214  -0.041  -0.136  -0.025   0.136
-0.229  -0.145  -0.166   0.053  -0.108  -0.108
```

So the whole tensor is:

```
 0.188   0.166  -0.156   0.091   0.080   0.099
-0.184  -0.167  -0.017  -0.102  -0.011   0.084
-0.261  -0.127  -0.165   0.077  -0.093  -0.104
```

Its largest entry has a size of 0.26 ± 0.01 C/m². Worked out again, it changes by 0.002 with every frequency raised by 0.27%, as the tests moved the first frozen mode, with its noise added in quadrature; by 0.001 with the Born charges raised by the program's estimate of their error. In quadrature those give 0.003.

The same shifts lower the elastic constants by ΛᵀΦ⁻¹Λ/V, from a mean of 59.1 GPa for C₁₁, C₂₂ and C₃₃ with the atoms held to 35.8. At zero field, in GPa, they are:

```
34.1  14.1  17.3  -0.9  -1.5   1.1
14.1  33.5  17.9  -0.7  -0.6  -1.5
17.3  17.9  39.8  -1.0   0.8   0.7
-0.9  -0.7  -1.0  10.5  -0.5  -0.3
-1.5  -0.6   0.8  -0.5  10.9  -0.2
 1.1  -1.5   0.7  -0.3  -0.2  10.1
```

The response to a stress is d = e C⁻¹, in pC/N:

```
  8.16    8.58  -11.51    9.63   10.34   11.61
 -6.19   -4.40    3.92  -10.03   -2.68    7.69
 -7.07   -1.31    0.02    5.91   -9.49   -9.74
```

Over all directions, the largest longitudinal coefficient, the charge on two faces for a force across them, is 10.3 ± 0.3 pC/N, along (0.88, 0.48, -0.03). Worked out again, it changes by 0.21 with every frequency raised by 0.27%, as the tests moved the first frozen mode, with its noise added in quadrature; by 0.10 with the Born charges raised by the program's estimate of their error. In quadrature those give 0.23. The strained cells' mesh, cutoff and step weren't tested, and aren't in these error bars. In Kelvin's form, which doubles the shear constants, the lowest eigenvalue of the elastic constants is 16.5 GPa.

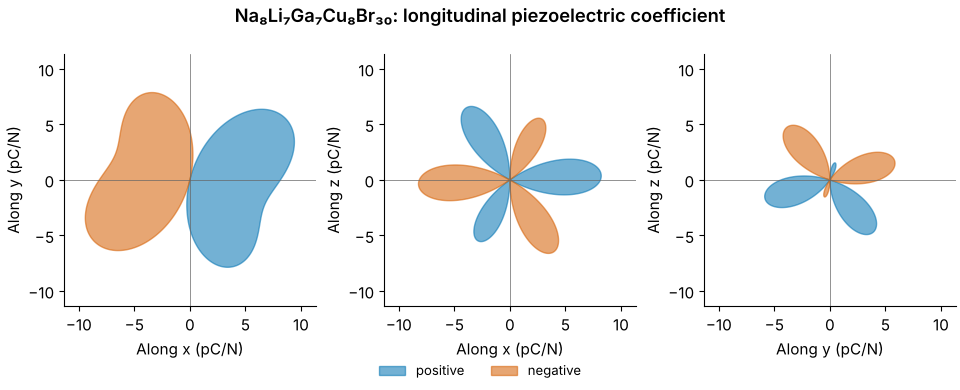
The longitudinal piezoelectric coefficient of polymorph S4 of Na8Li7Ga7Cu8Br30 in the three Cartesian planes. The distance from the centre is its size along that direction, and the colour its sign. A plane that looks empty has almost none.

## Polarisation

The point group 1 is polar. A polarisation has a meaning only against a non-polar reference, and the nearest centrosymmetric arrangement that was found in this cell needs an atom to move by 2.89 Å, so none is given.

## Second harmonics

Third-order perturbation theory in r²SCAN gives the electrons' static second-order susceptibility, half of which is the second-harmonic tensor. In pm/V, with the harmonic's polarisation as rows and the pump's pairs xx, yy, zz, yz, xz and xy as columns, it returned the susceptibility:

```
13.5828  -3.4918  -6.6400   2.2114  -4.8213   6.2083
 6.2083  -8.0763   4.3704  -8.5360   2.2114  -3.4918
-4.8213  -8.5360  -8.9550   4.3704  -6.6400   2.2114
```

Halved and averaged over the symmetry, that is:

```
 6.791  -1.746  -3.320   1.106  -2.411   3.104
 3.104  -4.038   2.185  -4.268   1.106  -1.746
-2.411  -4.268  -4.477   2.185  -3.320   1.106
```

The largest static second-harmonic coefficient is d₁₁ = 6.791 ± 0.007 pm/V, and the root mean square for a powder is 6.12. That error bar is the program's own estimate, and leaves out the cutoff and the relaxation's tolerance, which can matter more. These are the limits at long wavelength. The indices' dispersion, which decides whether the phases can be matched, isn't included.

The error bars are numerical, and rounded up. They leave out the functional's own error, which is usually the larger, and all effects of temperature.

These are this log's own runs. The modes and the unstrained crystal's tensors are from those of the earlier logs, whose wall times name their builds.

```
Our DFT code, r²SCAN+rVV10, the stress and forces of a strained cell: 60 atoms (P1 at rest), 4×3×3 k-points, 500 eV, 58 s (median of 12 runs) on one NVIDIA H100 GPU
```

## Limits

All values are at 0 K, for a single domain.
